# Bound pairs of defects: KRbV3AgO9, polymorph F1

The nominal charges in KRbV3AgO9 are K +1, Rb +1, V +5, Ag +1 and O -2.

Defects of opposite charge attract, and two antisites that undo each other can sit side by side. So the cheapest neutral exchanges or pairs of vacancies were put in one cell and relaxed, the first on its chosen site and the second on the nearest site of its kind. A vacancy near its own interstitial wasn't tried. Such a pair may heal, but where it doesn't it can be much cheaper than the two apart. Such a cell is neutral, but its dipole still meets its images. That is taken away as for two point charges, of the size that the two have when apart, in the static permittivity, and half of it joins the error bar, taken at their nominal charges if those are larger.

The supercell of 60 atoms, the settings of VASP's r²SCAN+rVV10, the formation energy and the crystal's chemical potentials are those of the native point defects. There the perfect cell's energy was −671.4010 eV, and HSE06's band edges gave E_v = −0.836 eV and a gap of 3.13 eV.

## The K-on-Rb antisite with the Rb-on-K antisite

The two sites are 3.57 Å apart in the perfect crystal. VASP printed this energy after each step of the relaxation, in eV, and then these last iterations.

```
   1 F= -.67082109E+03 E0= -.67082109E+03  d E =-.289416E-21
   1 F= -.66986299E+03 E0= -.66986299E+03  d E =-.669863E+03
   2 F= -.67104804E+03 E0= -.67104804E+03  d E =-.671048E+03
   3 F= -.67099234E+03 E0= -.67099234E+03  d E =-.670992E+03
   4 F= -.67110661E+03 E0= -.67110661E+03  d E =-.671107E+03
   5 F= -.67110745E+03 E0= -.67110745E+03  d E =-.671107E+03
   6 F= -.67113945E+03 E0= -.67113945E+03  d E =-.671139E+03
   7 F= -.67112904E+03 E0= -.67112904E+03  d E =-.671129E+03
   8 F= -.67114834E+03 E0= -.67114834E+03  d E =-.671148E+03
   9 F= -.67114611E+03 E0= -.67114611E+03  d E =-.671146E+03
  10 F= -.67115216E+03 E0= -.67115216E+03  d E =-.671152E+03
  11 F= -.67114991E+03 E0= -.67114991E+03  d E =-.671150E+03
  12 F= -.67115335E+03 E0= -.67115335E+03  d E =-.671153E+03
  13 F= -.67115275E+03 E0= -.67115275E+03  d E =-.671153E+03
  14 F= -.67115423E+03 E0= -.67115423E+03  d E =-.671154E+03
  15 F= -.67115286E+03 E0= -.67115286E+03  d E =-.671153E+03
   1 F= -.67115432E+03 E0= -.67115432E+03  d E =-.276251E-23

       N       E                     dE             d eps       ncg     rms          rms(c)
...
DAV:   4    -0.671156590851E+03    0.13779E-01   -0.71423E-02   640   0.120E+00    0.444E-01
DAV:   5    -0.671155589100E+03    0.10018E-02   -0.28871E-02   640   0.604E-01    0.294E-01
DAV:   6    -0.671154632836E+03    0.95626E-03   -0.91899E-03   640   0.316E-01    0.162E-01
DAV:   7    -0.671154512565E+03    0.12027E-03   -0.33206E-03   616   0.198E-01    0.133E-01
DAV:   8    -0.671154366823E+03    0.14574E-03   -0.80956E-04   472   0.109E-01    0.956E-02
DAV:   9    -0.671154315589E+03    0.51234E-04   -0.23627E-04   288   0.708E-02
   1 F= -.67115432E+03 E0= -.67115432E+03  d E =-.276251E-23

  free  energy   TOTEN  =      -671.15431559 eV
  energy  without entropy=     -671.15431559  energy(sigma->0) =     -671.15431559
```

With the other k-point the same atoms gave this.

```
   1 F= -.67115370E+03 E0= -.67115370E+03  d E =-.522905E-17
```

Among the native defects, the two relaxed states gave these values.

| State | E_defect − E_perfect (eV) | Far atoms' constant (V) | E_corr (eV) | E_f against the pure elements, at E_F = 0 (eV) |
|---|---|---|---|---|
| K-on-Rb antisite at 0 | 7.920 | 0.000 | 0.000 | −0.01 |
| Rb-on-K antisite at 0 | −7.810 | 0.000 | 0.000 | 0.12 |

The pair's cell lies −671.1543 − (−671.4010) = 0.247 eV from the perfect one, and its largest force ended at 0.039 eV/Å. The relaxation and the second sampling of k took 18 min of wall time on 16 CPU cores. Far apart the two are cheapest at charges 0 and 0, where they cost (7.920) + (0.000) + (−7.810) + (0.000) = 0.110 eV, counting each one's difference and its correction. Their binding energy is 0.110 − (0.247) = −0.14 ± 0.01 eV, where a positive value means that they attract. The error bar covers the k-points, the corrections and the three relaxations, and leaves out strain between images and the functional. An exchange adds and removes nothing, so the pair costs 0.25 eV under any conditions.

## The Ag-on-K antisite with the K-on-Ag antisite

The two sites are 3.61 Å apart in the perfect crystal. VASP printed this energy after each step of the relaxation, in eV, and then these last iterations.

```
   1 F= -.66976982E+03 E0= -.66976982E+03  d E =-.125103E-21
   1 F= -.67077572E+03 E0= -.67077572E+03  d E =-.670776E+03
   2 F= -.67082393E+03 E0= -.67082393E+03  d E =-.670824E+03
   3 F= -.67108468E+03 E0= -.67108468E+03  d E =-.671085E+03
   4 F= -.67103644E+03 E0= -.67103644E+03  d E =-.671036E+03
   5 F= -.67117989E+03 E0= -.67117989E+03  d E =-.671180E+03
   6 F= -.67113990E+03 E0= -.67113990E+03  d E =-.671140E+03
   7 F= -.67120155E+03 E0= -.67120155E+03  d E =-.671202E+03
   8 F= -.67120285E+03 E0= -.67120285E+03  d E =-.671203E+03
   9 F= -.67121301E+03 E0= -.67121301E+03  d E =-.671213E+03
  10 F= -.67121329E+03 E0= -.67121329E+03  d E =-.671213E+03
  11 F= -.67121852E+03 E0= -.67121852E+03  d E =-.671219E+03
  12 F= -.67121710E+03 E0= -.67121710E+03  d E =-.671217E+03
  13 F= -.67122076E+03 E0= -.67122076E+03  d E =-.671221E+03
  14 F= -.67121916E+03 E0= -.67121916E+03  d E =-.671219E+03
  15 F= -.67122153E+03 E0= -.67122153E+03  d E =-.671222E+03
  16 F= -.67122063E+03 E0= -.67122063E+03  d E =-.671221E+03
  17 F= -.67122192E+03 E0= -.67122192E+03  d E =-.671222E+03
  18 F= -.67122079E+03 E0= -.67122079E+03  d E =-.671221E+03
   1 F= -.67122198E+03 E0= -.67122198E+03  d E =-.613622E-41

       N       E                     dE             d eps       ncg     rms          rms(c)
...
DAV:   3    -0.671227888224E+03    0.21267E-01   -0.11187E-01   648   0.139E+00    0.620E-01
DAV:   4    -0.671223337877E+03    0.45503E-02   -0.44032E-02   648   0.815E-01    0.390E-01
DAV:   5    -0.671222525898E+03    0.81198E-03   -0.17917E-02   632   0.472E-01    0.216E-01
DAV:   6    -0.671222063634E+03    0.46226E-03   -0.54216E-03   624   0.224E-01    0.113E-01
DAV:   7    -0.671222064874E+03   -0.12392E-05   -0.16676E-03   568   0.139E-01    0.983E-02
DAV:   8    -0.671221983261E+03    0.81612E-04   -0.43214E-04   344   0.840E-02
   1 F= -.67122198E+03 E0= -.67122198E+03  d E =-.613622E-41

  free  energy   TOTEN  =      -671.22198326 eV
  energy  without entropy=     -671.22198326  energy(sigma->0) =     -671.22198326
```

With the other k-point the same atoms gave this.

```
   1 F= -.67121863E+03 E0= -.67121863E+03  d E =-.109877E-34
```

Among the native defects, the two relaxed states gave these values.

| State | E_defect − E_perfect (eV) | Far atoms' constant (V) | E_corr (eV) | E_f against the pure elements, at E_F = 0 (eV) |
|---|---|---|---|---|
| Ag-on-K antisite at 0 | −12.091 | 0.000 | 0.000 | 3.23 |
| K-on-Ag antisite at 0 | 12.306 | 0.000 | 0.000 | −3.02 |

The pair's cell lies −671.2220 − (−671.4010) = 0.179 eV from the perfect one, and its largest force ended at 0.038 eV/Å. The relaxation and the second sampling of k took 23 min of wall time on 16 CPU cores. Far apart the two are cheapest at charges 0 and 0, where they cost (−12.091) + (0.000) + (12.306) + (0.000) = 0.215 eV, counting each one's difference and its correction. Their binding energy is 0.215 − (0.179) = 0.04 ± 0.01 eV, where a positive value means that they attract. The error bar covers the k-points, the corrections and the three relaxations, and leaves out strain between images and the functional. An exchange adds and removes nothing, so the pair costs 0.18 eV under any conditions.

## The Ag-on-Rb antisite with the Rb-on-Ag antisite

The two sites are 3.53 Å apart in the perfect crystal. VASP printed this energy after each step of the relaxation, in eV, and then these last iterations.

```
   1 F= -.66758905E+03 E0= -.66758905E+03  d E =-.124584E-19
   1 F= -.66914141E+03 E0= -.66914141E+03  d E =-.669141E+03
   2 F= -.66937144E+03 E0= -.66937144E+03  d E =-.669371E+03
   3 F= -.66958417E+03 E0= -.66958417E+03  d E =-.669584E+03
   4 F= -.66950585E+03 E0= -.66950585E+03  d E =-.669506E+03
   5 F= -.66989735E+03 E0= -.66989735E+03  d E =-.669897E+03
   6 F= -.66972571E+03 E0= -.66972571E+03  d E =-.669726E+03
   7 F= -.66996678E+03 E0= -.66996678E+03  d E =-.669967E+03
   8 F= -.67000041E+03 E0= -.67000041E+03  d E =-.670000E+03
   9 F= -.67000731E+03 E0= -.67000731E+03  d E =-.670007E+03
  10 F= -.67002790E+03 E0= -.67002790E+03  d E =-.670028E+03
  11 F= -.67004473E+03 E0= -.67004473E+03  d E =-.670045E+03
  12 F= -.67007242E+03 E0= -.67007242E+03  d E =-.670072E+03
  13 F= -.67010225E+03 E0= -.67010225E+03  d E =-.670102E+03
  14 F= -.67015321E+03 E0= -.67015321E+03  d E =-.670153E+03
  15 F= -.67014206E+03 E0= -.67014206E+03  d E =-.670142E+03
  16 F= -.67017803E+03 E0= -.67017803E+03  d E =-.670178E+03
  17 F= -.67014722E+03 E0= -.67014722E+03  d E =-.670147E+03
  18 F= -.67022605E+03 E0= -.67022605E+03  d E =-.670226E+03
  19 F= -.67020127E+03 E0= -.67020127E+03  d E =-.670201E+03
  20 F= -.67024637E+03 E0= -.67024637E+03  d E =-.670246E+03
  21 F= -.67023771E+03 E0= -.67023771E+03  d E =-.670238E+03
  22 F= -.67025294E+03 E0= -.67025294E+03  d E =-.670253E+03
  23 F= -.67024057E+03 E0= -.67024057E+03  d E =-.670241E+03
  24 F= -.67025750E+03 E0= -.67025750E+03  d E =-.670257E+03
  25 F= -.67024463E+03 E0= -.67024463E+03  d E =-.670245E+03
  26 F= -.67025981E+03 E0= -.67025981E+03  d E =-.670260E+03
  27 F= -.67024986E+03 E0= -.67024986E+03  d E =-.670250E+03
  28 F= -.67026159E+03 E0= -.67026159E+03  d E =-.670262E+03
  29 F= -.67025766E+03 E0= -.67025766E+03  d E =-.670258E+03
  30 F= -.67026218E+03 E0= -.67026218E+03  d E =-.670262E+03
   1 F= -.67026016E+03 E0= -.67026016E+03  d E =-.177825E-40

       N       E                     dE             d eps       ncg     rms          rms(c)
...
DAV:   5    -0.670265252918E+03    0.57449E-02   -0.11237E-01   632   0.974E-01    0.543E-01
DAV:   6    -0.670261491390E+03    0.37615E-02   -0.28785E-02   632   0.554E-01    0.254E-01
DAV:   7    -0.670260563082E+03    0.92831E-03   -0.10558E-02   632   0.318E-01    0.200E-01
DAV:   8    -0.670260493922E+03    0.69160E-04   -0.40295E-03   616   0.209E-01    0.159E-01
DAV:   9    -0.670260226318E+03    0.26760E-03   -0.91453E-04   480   0.114E-01    0.539E-02
DAV:  10    -0.670260155176E+03    0.71143E-04   -0.28421E-04   296   0.634E-02
   1 F= -.67026016E+03 E0= -.67026016E+03  d E =-.177825E-40

  free  energy   TOTEN  =      -670.26015518 eV
  energy  without entropy=     -670.26015518  energy(sigma->0) =     -670.26015518
```

With the other k-point the same atoms gave this.

```
   1 F= -.67026260E+03 E0= -.67026260E+03  d E =-.566575E-41
```

Among the native defects, the two relaxed states gave these values.

| State | E_defect − E_perfect (eV) | Far atoms' constant (V) | E_corr (eV) | E_f against the pure elements, at E_F = 0 (eV) |
|---|---|---|---|---|
| Ag-on-Rb antisite at 0 | −3.426 | 0.000 | 0.000 | 3.97 |
| Rb-on-Ag antisite at 0 | 4.732 | 0.000 | 0.000 | −2.67 |

The pair's cell lies −670.2602 − (−671.4010) = 1.141 eV from the perfect one, and its largest force ended at 0.113 eV/Å. The relaxation and the second sampling of k took 21 min of wall time on 16 CPU cores. Far apart the two are cheapest at charges 0 and 0, where they cost (−3.426) + (0.000) + (4.732) + (0.000) = 1.306 eV, counting each one's difference and its correction. Their binding energy is 1.306 − (1.141) = 0.16 ± 0.01 eV, where a positive value means that they attract. The error bar covers the k-points, the corrections and the three relaxations, and leaves out strain between images and the functional. An exchange adds and removes nothing, so the pair costs 1.14 eV under any conditions.

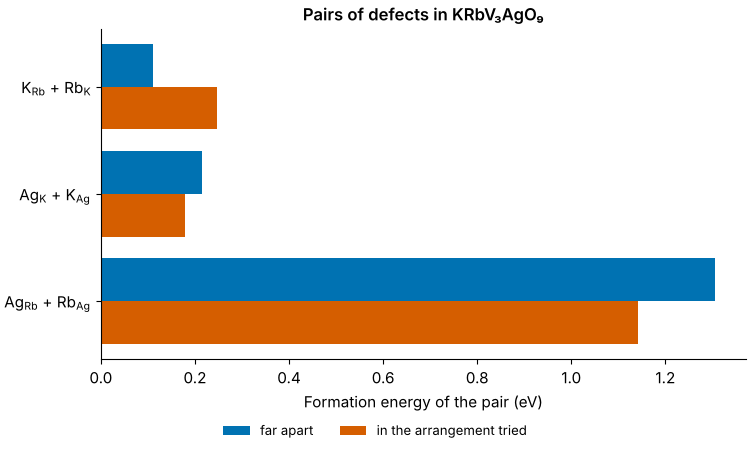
Each neutral pair's formation energy with its two defects far apart, and with the second on the nearest site of its kind to the first one's chosen site, which needn't be the closest pair in the crystal. The difference is their binding energy. A subscript is the site.

One arrangement of each pair was tried: the first defect on its chosen site, and the second on the nearest to that, which needn't be its own best. Another may bind more strongly.
